# Inelastic neutron scattering: Nb2V6SnO21, polymorph F1

The nominal charges in Nb2V6SnO21 are Nb +5, V +5, Sn +2 and O -2.

The phonons here are calculated in the learned interatomic potential that was used for the structure search.

A neutron that creates a phonon loses that phonon's energy, so the scattering at each momentum transfer Q maps the spectrum. For one mode of angular frequency ω and eigenvector e, the strength is |Σ b·exp(−Q·U·Q/2)·(Q·e)/√m|²·(n + 1)·ħ/(2ω). Σ runs over the primitive cell's N atoms, b is the natural element's coherent scattering length in pymatgen's table, U the atom's mean square displacement, m its mass and n the mode's occupation. The dynamical matrix is taken at Q with the atoms' positions in its phases, so e already holds the phase factor through which the atoms interfere. S(Q, E) is the sum of the strengths in an energy bin, averaged over the directions of Q, and divided by N and by the bin's width. Modes under 0.1 THz are left out.

Polymorph F1 is an ensemble of orderings, and the values are those of ordering F1-193 (P1, 60 atoms) alone. It stands for 95% of the weight at 300 K, which is its own and that of any other orderings that weren't calculated and are assigned to it. It is periodic, so disorder among the sites isn't included.

## Polymorph F1

The phonons are the learned potential's, from a supercell of 3540 atoms. In each of 40 shells of Q, 0.25 1/Å thick, 100 vectors were drawn at random. The table gives S(Q, E) in thousandths of fm² per meV and atom, averaged over ranges of Q in 1/Å. Empty rows are skipped. Below the optical modes the scattering comes from few of the vectors, and is the least sure. Warming fills the low modes, but its thermal factor also weakens every one-phonon line, so the warm spectrum can lie under the cold one at high energies.

| Energy (meV) | 20 K, Q 0 to 2 | 20 K, Q 2 to 4 | 20 K, Q 4 to 6 | 20 K, Q 6 to 8 | 20 K, Q 8 to 10 | 300 K, Q 2 to 10 |
| --- | --- | --- | --- | --- | --- | --- |
| 0.0 to 2.6 | 0.0 | 0.2 | 4.2 | 13.7 | 5.0 | 49.5 |
| 2.6 to 5.2 | 0.1 | 2.7 | 3.7 | 9.6 | 14.3 | 40.6 |
| 5.2 to 7.8 | 0.1 | 2.2 | 7.1 | 16.7 | 22.6 | 45.2 |
| 7.8 to 10.4 | 0.2 | 3.6 | 10.0 | 17.6 | 25.3 | 40.2 |
| 10.4 to 13.0 | 0.4 | 6.6 | 18.5 | 34.3 | 42.0 | 59.1 |
| 13.0 to 15.6 | 0.5 | 8.9 | 20.7 | 43.6 | 61.7 | 67.2 |
| 15.6 to 18.2 | 0.5 | 9.3 | 23.2 | 40.7 | 58.4 | 57.9 |
| 18.2 to 20.8 | 0.6 | 11.0 | 26.9 | 47.8 | 70.6 | 61.7 |
| 20.8 to 23.4 | 0.6 | 14.2 | 35.0 | 63.3 | 90.6 | 73.6 |
| 23.4 to 26.1 | 0.6 | 13.4 | 34.2 | 60.8 | 86.7 | 66.0 |
| 26.1 to 28.7 | 0.8 | 15.8 | 37.0 | 68.6 | 103.6 | 71.4 |
| 28.7 to 31.3 | 1.0 | 16.9 | 43.1 | 74.1 | 107.8 | 73.2 |
| 31.3 to 33.9 | 1.0 | 15.2 | 38.2 | 68.7 | 96.5 | 63.2 |
| 33.9 to 36.5 | 1.3 | 16.0 | 40.7 | 73.9 | 104.1 | 65.6 |
| 36.5 to 39.1 | 1.1 | 12.2 | 31.8 | 55.4 | 83.2 | 49.5 |
| 39.1 to 41.7 | 1.4 | 13.5 | 35.1 | 64.2 | 96.7 | 55.4 |
| 41.7 to 44.3 | 1.4 | 10.3 | 26.7 | 47.7 | 72.5 | 40.7 |
| 44.3 to 46.9 | 1.4 | 8.4 | 22.8 | 40.9 | 60.9 | 33.6 |
| 46.9 to 49.5 | 1.4 | 7.8 | 21.2 | 40.0 | 57.6 | 31.4 |
| 49.5 to 52.1 | 1.7 | 8.3 | 21.3 | 39.8 | 58.3 | 31.2 |
| 52.1 to 54.7 | 2.0 | 8.1 | 21.7 | 40.6 | 60.8 | 31.6 |
| 54.7 to 57.3 | 1.5 | 6.3 | 16.2 | 28.8 | 43.8 | 22.8 |
| 57.3 to 59.9 | 1.5 | 7.1 | 17.8 | 32.5 | 51.1 | 25.9 |
| 59.9 to 62.5 | 1.1 | 5.4 | 13.3 | 23.3 | 37.2 | 18.8 |
| 62.5 to 65.1 | 0.8 | 3.9 | 10.2 | 17.7 | 29.7 | 14.5 |
| 65.1 to 67.7 | 0.6 | 3.4 | 8.9 | 16.1 | 25.5 | 12.7 |
| 67.7 to 70.3 | 0.6 | 3.9 | 9.6 | 17.8 | 27.0 | 13.7 |
| 70.3 to 73.0 | 0.5 | 3.2 | 8.1 | 15.0 | 23.1 | 11.5 |
| 73.0 to 75.6 | 0.3 | 2.4 | 6.3 | 11.2 | 17.7 | 8.7 |
| 75.6 to 78.2 | 0.3 | 2.1 | 5.4 | 10.0 | 15.3 | 7.6 |
| 78.2 to 80.8 | 0.3 | 2.1 | 5.3 | 10.4 | 15.2 | 7.6 |
| 80.8 to 83.4 | 0.3 | 1.9 | 5.2 | 9.6 | 14.8 | 7.2 |
| 83.4 to 86.0 | 0.3 | 1.3 | 3.7 | 6.8 | 9.9 | 4.9 |
| 86.0 to 88.6 | 0.2 | 1.1 | 3.3 | 5.1 | 8.9 | 4.2 |
| 88.6 to 91.2 | 0.2 | 1.3 | 3.7 | 6.3 | 9.7 | 4.7 |
| 91.2 to 93.8 | 0.4 | 2.0 | 5.1 | 9.9 | 15.2 | 7.2 |
| 93.8 to 96.4 | 0.2 | 1.0 | 2.8 | 5.1 | 8.1 | 3.8 |
| 96.4 to 99.0 | 0.3 | 1.5 | 3.9 | 6.9 | 11.3 | 5.2 |
| 99.0 to 101.6 | 0.3 | 1.5 | 4.0 | 7.6 | 11.6 | 5.4 |
| 101.6 to 104.2 | 0.2 | 1.3 | 3.4 | 6.0 | 9.6 | 4.5 |
| 104.2 to 106.8 | 0.1 | 0.5 | 1.3 | 2.2 | 3.5 | 1.6 |
| 106.8 to 109.4 | 0.1 | 0.6 | 1.5 | 2.9 | 4.5 | 2.1 |
| 109.4 to 112.0 | 0.2 | 0.9 | 2.4 | 4.2 | 6.9 | 3.1 |
| 112.0 to 114.6 | 0.2 | 1.1 | 3.0 | 5.8 | 8.2 | 3.9 |
| 114.6 to 117.2 | 0.4 | 1.4 | 4.0 | 7.2 | 10.7 | 5.0 |
| 117.2 to 119.9 | 0.5 | 1.9 | 5.4 | 9.6 | 14.8 | 6.8 |
| 119.9 to 122.5 | 0.4 | 1.6 | 4.4 | 7.9 | 11.8 | 5.5 |
| 122.5 to 125.1 | 0.0 | 0.1 | 0.2 | 0.2 | 0.6 | 0.2 |

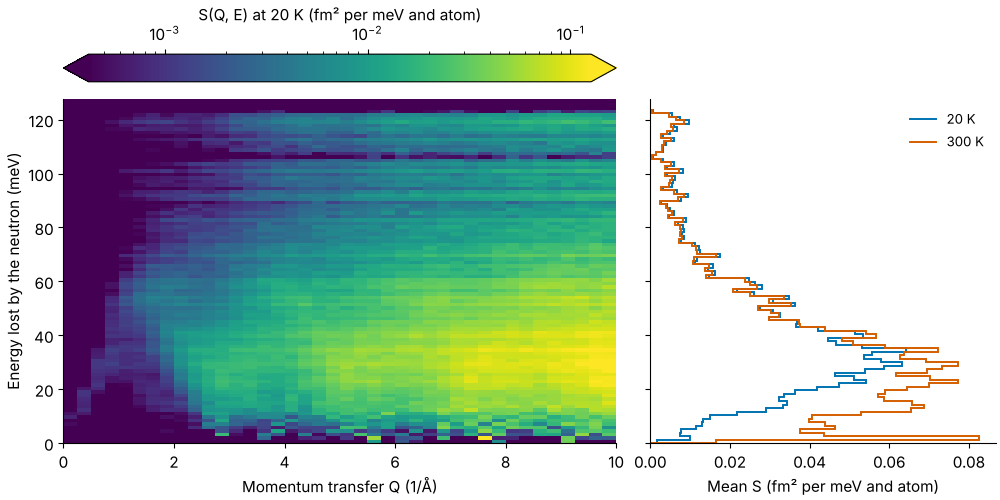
The coherent one-phonon scattering by a powder of F1 at 20 K (left, on a logarithmic scale), and its mean over Q from 2 to 10 1/Å at two temperatures (right). The speckle comes from sampling 100 vectors in each shell of Q.

These are the peaks of the mean spectrum at 20 K. A peak is a bin, 1.30 meV wide, that stands over three combined standard errors above the dip between it and any higher one. The search starts after the first bin that lies wholly above 0.1 THz, and at most the ten highest are listed.

| Energy (meV) | THz | S (fm² per meV and atom) | Standard error of S over ten batches of directions |
| --- | --- | --- | --- |
| 22.8 | 5.51 | 0.0542 | ±0.0010 |
| 29.3 | 7.09 | 0.0631 | ±0.0007 |
| 34.5 | 8.35 | 0.0642 | ±0.0009 |
| 39.7 | 9.61 | 0.0533 | ±0.0007 |
| 47.5 | 11.50 | 0.0326 | ±0.0003 |
| 51.5 | 12.44 | 0.0363 | ±0.0005 |
| 54.1 | 13.07 | 0.0349 | ±0.0004 |
| 58.0 | 14.02 | 0.0281 | ±0.0003 |
| 63.2 | 15.28 | 0.0163 | ±0.0002 |
| 69.7 | 16.85 | 0.0175 | ±0.0002 |

## Limits

The bars cover the sampling alone. Incoherent scattering, absorption, scattering by several phonons and the modes' widths are left out, as is which Q and E an instrument can reach. No separate long-range electric term is added to the phonons, so the splitting of longitudinal from transverse optical modes is missing at Γ and rough near it. The potential has no spins, and magnetic scattering is left out.
